# Polymorphs under pressure: TaBi6SbF40, polymorph F1

DFT here is VASP in r²SCAN+rVV10.

The nominal charges in TaBi6SbF40 are Ta +5, Bi +5, Sb +5 and F -1.

## The polymorphs of TaBi6SbF40 under pressure

Pressure favours the denser polymorph, since its free energy rises at a rate equal to its volume. All are counted from F1, which has the lowest free energy at 300 K among those calculated in DFT, though it need not have the lowest static energy. To first order, one that lies ΔF above it and differs in volume by ΔV overtakes it at P = −ΔF/ΔV, where one GPa times one Å³ is 6.2415 meV. The static energy ΔE gives a second estimate, without vibrations or the orderings' entropy.

No new runs are needed for this. A static energy is that of the polymorph's lowest state, as it was relaxed for the ranking in r²SCAN+rVV10, with no spin–orbit coupling, and a volume is the mean over its states by their shares at 300 K. The free energies are those of the polymorphs' ranking, which adds the learned potential's harmonic vibrations and the orderings' entropy to DFT's energies. A relaxation settles a volume only roughly, so a ΔV within a chosen 0.5%, here 0.068 Å³/atom, is taken to leave the crossing unresolved.

| polymorph | volume (Å³/atom) | ΔV (Å³/atom) | ΔF at 300 K (meV/atom) | static ΔE (meV/atom) | crossing at 300 K (GPa) | static crossing (GPa) |
| --- | --- | --- | --- | --- | --- | --- |
| F1 | 13.670 | 0.000 | 0.00 | 0.00 | — | — |
| F3 | 13.879 | +0.209 | +0.22 | +1.69 | none | none |
| F2 | 13.897 | +0.227 | +0.32 | +1.11 | none | none |
| S45 | 13.748 | +0.078 | +3.53 | +1.86 | none | none |
| S54 | 13.655 | -0.015 | +3.60 | +2.68 | unresolved | unresolved |
| S59 | 13.631 | -0.039 | +3.96 | +2.89 | unresolved | unresolved |
| S62 | 13.611 | -0.059 | +4.18 | +3.17 | unresolved | unresolved |
| S67 | 13.603 | -0.067 | +4.42 | +3.35 | unresolved | unresolved |
| S82 | 13.844 | +0.174 | +4.98 | +6.07 | none | none |
| S79 | 15.197 | +1.527 | +11.79 | +12.60 | none | none |
| S100 | 15.309 | +1.639 | +13.07 | +15.64 | none | none |
| S209 | 15.033 | +1.363 | +13.18 | +16.90 | none | none |
| S104 | 15.364 | +1.694 | +13.22 | +15.85 | none | none |

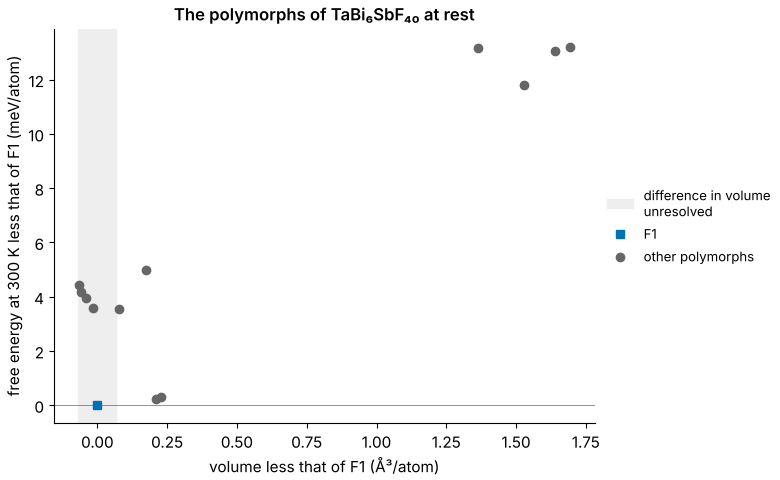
Each polymorph's free energy at 300 K against its static volume, both counted from those of F1. Pressure favours the points to the left.

First order neglects that two polymorphs may compress differently, so it holds only at a pressure that is small beside the bulk modulus. That of F1's main ordering is 21.8 GPa, and the order is followed to a fifth of it, 4.4 GPa. No polymorph that is more than 0.5% denser overtakes F1 at 300 K up to 4.4 GPa.

### How far to trust it

The thermal terms are the learned potential's and harmonic, which is poor for a polymorph with soft modes, and nothing here measures their error. The volumes are static ones at rest, so thermal expansion is left out. Only polymorphs that were calculated in DFT are compared, so a denser one that is high at rest would be missed, and so would decomposition into other compounds.
